# Phonon polaritons: TlPd2Cl5, polymorph S1

The nominal charges in TlPd2Cl5 are Tl +1, Pd +2 and Cl -1.

The state of this polymorph that was run is S3.

The modes are from r²SCAN+rVV10, and the response to a field from r²SCAN, in our DFT code.

Light and a polar vibration of the same frequency mix into a phonon polariton. Its wave vector is k = 2πν√ε(ν), where ε(ν) is ε∞ plus each mode's S/(ν₀² − ν²). The strengths S follow from the Born charges and the modes, and are printed in the log of the infrared spectrum.

With ε∞ of 6.380, 4.611 and 5.618 along x, y and z, and without damping, these give the following. A dash marks a negative permittivity, at which no wave travels. Only the diagonal is used, which is approximate in a crystal of this low symmetry.

| cm⁻¹ | ε xx | ε yy | ε zz | k/2π along x, y, z's fields (cm⁻¹) |
| --- | --- | --- | --- | --- |
| 5.4 | 12.27 | 9.30 | 9.81 | 19 16 17 |
| 10.4 | 12.72 | 9.52 | 9.93 | 37 32 33 |
| 15.4 | 13.67 | 9.95 | 10.16 | 57 49 49 |
| 20.4 | 15.73 | 10.73 | 10.57 | 81 67 66 |
| 25.4 | 22.00 | 12.37 | 11.42 | 119 89 86 |
| 30.4 | 378.26 | 41.49 | 37.79 | 591 196 187 |
| 35.4 | -3.59 | 23.99 | 11.71 | – 173 121 |
| 40.4 | -0.11 | -26.78 | 9.85 | – – 127 |
| 45.4 | 4.03 | -1.47 | 14.54 | 91 – 173 |
| 50.4 | 5.96 | 3.24 | 23.68 | 123 91 245 |
| 55.4 | -5.26 | -15.09 | -170.43 | – – – |
| 60.4 | 5.44 | 2.65 | -6.97 | 141 98 – |
| 65.4 | 6.36 | 4.09 | -0.05 | 165 132 – |
| 70.4 | 7.07 | 5.12 | 2.56 | 187 159 113 |
| 75.4 | 8.12 | 6.54 | 4.27 | 215 193 156 |
| 80.4 | 16.13 | 16.60 | 9.56 | 323 328 249 |
| 85.4 | 5.05 | 3.16 | 3.58 | 192 152 162 |
| 90.4 | 7.96 | 7.73 | 5.16 | 255 251 205 |
| 95.4 | 4.61 | 2.95 | 6.51 | 205 164 243 |
| 100.4 | 5.54 | -11.63 | -7.71 | 236 – – |
| 105.4 | 6.79 | 1.75 | 3.50 | 275 139 197 |
| 110.4 | 7.68 | 3.10 | 4.54 | 306 195 235 |
| 115.4 | 10.91 | 4.40 | 5.39 | 381 242 268 |
| 120.4 | 5.36 | 3.14 | 5.23 | 279 213 275 |
| 125.4 | 1.34 | 3.44 | 3.55 | 145 233 236 |
| 130.4 | 5.35 | 4.72 | 4.93 | 302 283 290 |
| 135.4 | 5.22 | 2.98 | 5.11 | 309 234 306 |
| 140.4 | 5.85 | 3.73 | 5.36 | 339 271 325 |
| 145.4 | 6.20 | 4.00 | 5.57 | 362 291 343 |
| 150.4 | 6.76 | 4.22 | 5.94 | 391 309 367 |
| 155.4 | 6.40 | 4.33 | 5.82 | 393 323 375 |
| 160.4 | 7.06 | 4.66 | 6.49 | 426 346 409 |
| 165.4 | 4.98 | 3.49 | 3.41 | 369 309 305 |
| 170.4 | 8.49 | 5.42 | 6.89 | 496 397 447 |
| 175.4 | 5.32 | 3.73 | 4.73 | 405 339 382 |
| 180.4 | 6.04 | 4.11 | 5.28 | 443 366 415 |
| 185.4 | 6.33 | 4.26 | 5.51 | 466 383 435 |
| 190.4 | 6.60 | 4.36 | 5.70 | 489 398 455 |
| 195.4 | 7.34 | 4.48 | 6.10 | 529 414 483 |
| 200.4 | 5.43 | 4.36 | 5.20 | 467 419 457 |
| 205.4 | 6.21 | 4.47 | 5.61 | 512 434 486 |
| 210.4 | 6.41 | 4.53 | 5.74 | 533 448 504 |
| 215.4 | 6.54 | 4.57 | 5.83 | 551 461 520 |
| 220.4 | 6.65 | 4.62 | 5.91 | 568 474 536 |
| 225.4 | 6.75 | 4.66 | 5.98 | 586 486 551 |
| 230.4 | 6.86 | 4.70 | 6.06 | 603 500 567 |
| 235.4 | 6.98 | 4.75 | 6.14 | 622 513 583 |
| 240.4 | 7.13 | 4.80 | 6.23 | 642 527 600 |
| 245.4 | 7.35 | 4.87 | 6.34 | 665 542 618 |
| 250.4 | 7.74 | 4.97 | 6.48 | 697 558 638 |
| 255.4 | 8.95 | 5.22 | 6.75 | 764 584 663 |
| 260.4 | -0.21 | 3.58 | 6.11 | – 493 644 |
| 265.4 | 6.53 | 4.85 | 7.57 | 678 584 730 |
| 270.4 | 5.54 | 4.75 | 5.65 | 636 589 643 |
| 275.4 | 6.42 | 4.98 | 6.69 | 698 615 712 |
| 280.4 | 6.82 | 5.21 | 7.51 | 733 640 768 |
| 285.4 | 13.56 | 19.01 | 61.56 | 1051 1244 2239 |
| 290.4 | 7.20 | 5.07 | 6.96 | 779 654 766 |
| 295.4 | 7.77 | 5.72 | 11.05 | 823 706 982 |
| 300.4 | 7.89 | 4.93 | 2.60 | 844 667 484 |
| 305.4 | 9.24 | 5.58 | 5.82 | 928 722 737 |
| 310.4 | 64.55 | 12.99 | 31.68 | 2494 1119 1747 |
| 315.4 | 6.50 | 6.25 | 5.55 | 804 789 743 |
| 320.4 | 9.61 | 8.80 | 6.90 | 993 950 842 |
| 325.4 | 9.22 | 3.42 | 9.08 | 988 601 980 |
| 330.4 | -26.04 | -14.42 | -3.41 | – – – |
| 335.4 | 1.08 | 1.20 | 18.64 | 348 367 1448 |
| 340.4 | 3.05 | 2.50 | -2.50 | 594 538 – |
| 345.4 | 3.99 | 3.08 | 1.74 | 690 606 456 |
| 350.4 | 4.49 | 3.40 | 2.95 | 742 646 602 |
| 355.4 | 4.80 | 3.60 | 3.55 | 779 674 669 |
| 360.4 | 5.03 | 3.74 | 3.91 | 808 697 712 |
| 365.4 | 5.19 | 3.85 | 4.16 | 832 717 745 |
| 370.4 | 5.32 | 3.93 | 4.34 | 854 734 771 |
| 375.4 | 5.42 | 3.99 | 4.48 | 874 750 794 |
| 380.4 | 5.50 | 4.04 | 4.59 | 892 765 815 |
| 385.4 | 5.57 | 4.09 | 4.68 | 910 779 833 |
| 390.4 | 5.63 | 4.13 | 4.75 | 926 793 851 |
| 395.4 | 5.68 | 4.16 | 4.82 | 942 806 868 |
| 400.4 | 5.73 | 4.19 | 4.87 | 958 819 884 |
| 405.4 | 5.77 | 4.21 | 4.92 | 973 832 899 |
| 410.4 | 5.80 | 4.23 | 4.96 | 988 845 914 |
| 415.4 | 5.83 | 4.25 | 5.00 | 1003 857 929 |
| 420.4 | 5.86 | 4.27 | 5.03 | 1018 869 943 |
| 425.4 | 5.89 | 4.29 | 5.06 | 1032 881 957 |

Where some of the whole tensor's principal values are negative and others positive the crystal is hyperbolic, and guides light on cones. These are the ranges over which the number of negative values stays the same, leaving out those narrower than 3 cm⁻¹:

| From (cm⁻¹) | To (cm⁻¹) | Signs |
| --- | --- | --- |
| 31 | 39 | one principal value negative |
| 39 | 49 | one principal value negative |
| 55 | 66 | one principal value negative |
| 81 | 87 | one principal value negative |
| 100 | 105 | one principal value negative |
| 323 | 327 | one principal value negative |
| 330 | 336 | one principal value negative |
| 337 | 343 | one principal value negative |

A flat face binds a surface polariton near where ε rises through −1, and a small sphere resonates where it rises through −2. Taking each axis as if it were isotropic, and leaving out crossings that lie within 1 cm⁻¹ of a mode with strength along that axis:

| Axis | ε = −1 (cm⁻¹) | ε = −2 (cm⁻¹) |
| --- | --- | --- |
| x | 36, 40, 83, 312, 334 | 36, 40, 82, 333 |
| y | 46, 57, 83, 94, 102, 324, 333 | 45, 56, 83, 94, 102, 332 |
| z | 64, 101, 299, 331, 341 | 63, 101, 299, 341 |

With a break of under 0.5 cm⁻¹ taken as none, the widest band in which ε is under −1 is 30.6–36.3 cm⁻¹ along x, 38.7–45.8 cm⁻¹ along y and 55.0–64.2 cm⁻¹ along z. Such a band can end within 1 cm⁻¹ of a mode, and so at a crossing that the table leaves out.

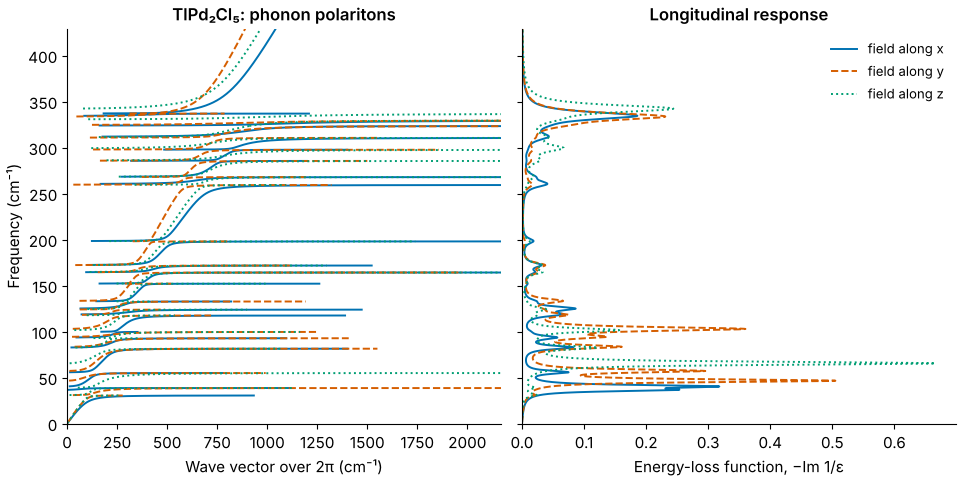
Left: the dispersion of light in polymorph S1 of TlPd2Cl5, without damping, for a field along each Cartesian axis. No wave travels where a curve is missing. Right: the energy-loss function with the assumed widths, which peaks at the longitudinal frequencies.

The widest ranges over which it is hyperbolic without a break, on a grid with steps of 0.07 cm⁻¹, are 31–49, 55–66 and 330–336 cm⁻¹.
